# Growing a film: the amorphous limit and substrates: Ti2Sn3S7O28, polymorph F1

The nominal charges in Ti2Sn3S7O28 are Ti +4, Sn +2, S +6 and O -2.

Five copies of S1, of 120 atoms each, were melted in the learned potential at 2500 K, which is superheated and no melting point, and held there for 8 ps. Each liquid was relaxed as it stood, and also cooled from 1875 to 500 K at 43 K/ps and then relaxed.

To melt it, the crystal was expanded and heated in steps. The slowest element's mean square displacement in each step, as the median of the five, and then in each held liquid over its second half:
```
1200 K  0.56 Å²
1600 K  1.02 Å²
2000 K  2.79 Å²
2500 K  5.62 Å²
in the liquids: 6.4 7.3 11.1 8.4 5.7 Å²
```

Energies in meV/atom at 0 K. Strongest Bragg peak (S1 has 0.23; above 0.5 not counted as a glass, a test that a recrystallised sample would pass here). Share of the nominal anions bonded to another one.
```
melt  quench   E - E(S1)  V/V(S1)  Bragg peak  paired anions
   1  at once     +123.3     1.15        0.10           0.02
   2  at once      +76.7     1.11        0.16           0.00
   3  at once      +92.0     1.14        0.12           0.00
   4  at once      +94.8     1.12        0.11           0.00
   5  at once      +89.5     1.10        0.11           0.00
   1  cooled      +117.0     1.16        0.16           0.02
   2  cooled       +84.8     1.19        0.09           0.00
   3  cooled       +93.8     1.19        0.12           0.00
   4  cooled       +77.1     1.20        0.09           0.00
   5  cooled       +71.3     1.11        0.22           0.00
at once: 5 glasses, lowest +76.7, mean +95.3, standard deviation 17.1
cooled: 5 glasses, lowest +71.3, mean +88.8, standard deviation 17.9
```

The samples are small and were cooled in picoseconds, so a real amorphous film would lie lower, and the limit is an upper bound. The standard deviation is between melts, and leaves out the error of the potential. Only lattices were compared, with nothing calculated of the interface or of reactions at it. Matches in large cells often arise by chance.

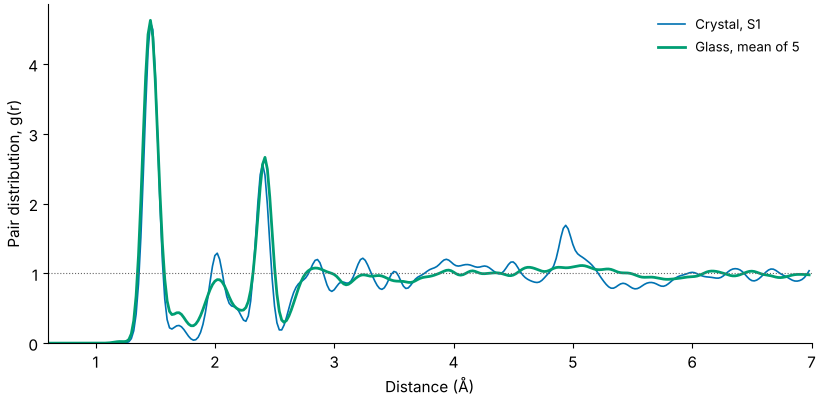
The pair distribution of all atoms in S1 and in the cooled glasses, broadened by 0.05 Å.

Each close polymorph's matches follow. Planes are indexed in the conventional cell on the first line, and a positive strain stretches the film.

```
F1: P1, a b c 4.930 9.474 12.263, angles 104.1 95.9 94.8, from DFT, at this ordering's positions with shared sites taken as one
substrate  face        film plane  cells, film:substrate  area (Å²)  film's strains (%)
Cu         (1 1 1)     (0 1 -1)                     1:12       65.9  +2.69 -2.82
Au         (1 1 1)     (0 1 1)                      1:12       87.5  +2.96 +0.10
substrates that match: 2 of 29
```

```
F2: P1, a b c 4.915 9.363 11.989, angles 93.9 97.0 92.4, from DFT, at this ordering's positions with shared sites taken as one
substrate  face        film plane  cells, film:substrate  area (Å²)  film's strains (%)
Cu         (1 1 1)     (0 1 1)                      1:14       76.9  +2.52 -2.60
Au         (1 1 1)     (0 1 -2)                     1:15      109.3  +2.54 +1.25
MgO        (0 0 1)     (1 0 0)                      1:13      113.9  +1.90 -0.17
KCl        (0 0 1)     (0 1 0)                       2:6      116.5  +1.85 -2.24
Pt         (1 1 1)     (0 1 0)                      2:17      113.6  -0.29 -2.58
substrates that match: 5 of 29
```

```
F3: P1, a b c 4.930 10.103 12.298, angles 104.1 98.9 101.3, from DFT, at this ordering's positions with shared sites taken as one
substrate  face        film plane  cells, film:substrate  area (Å²)  film's strains (%)
Au         (1 1 1)     (0 1 1)                      1:12       87.5  +1.94 -1.75
Cu         (1 1 1)     (0 1 1)                      1:16       87.8  +2.15 -1.55
MgO        (1 1 0)     (0 0 1)                       2:8       99.2  +2.25 -0.75
substrates that match: 3 of 29
```

```
S9: P1, a b c 4.930 9.471 12.261, angles 76.3 81.7 84.3, from DFT
substrate  face        film plane  cells, film:substrate  area (Å²)  film's strains (%)
Au         (1 1 1)     (0 1 2)                      1:14      102.1  +2.10 +1.46
Pt         (1 1 1)     (0 1 2)                      1:14       93.6  -2.25 -2.85
substrates that match: 2 of 29
```

```
S17: P1, a b c 4.908 9.913 11.946, angles 79.3 82.8 82.1, from DFT
substrate  face        film plane  cells, film:substrate  area (Å²)  film's strains (%)
Pt         (1 1 1)     (0 1 1)                      1:10       66.8  -0.79 -2.15
KCl        (0 0 1)     (0 1 0)                       2:6      116.5  +2.27 -2.12
LiF        (0 0 1)     (1 0 0)                      1:15      118.6  +2.31 -0.34
Ge         (1 1 0)     (0 1 0)                       2:5      113.0  -0.08 -2.76
GaAs       (1 1 0)     (0 1 0)                       2:5      112.8  -0.17 -2.84
substrates that match: 5 of 29
```

```
S15: P1, a b c 4.928 9.489 11.883, angles 81.8 83.6 84.6, from DFT
substrate  face        film plane  cells, film:substrate  area (Å²)  film's strains (%)
Au         (1 1 1)     (0 1 -1)                     1:11       80.2  +2.19 -0.96
KCl        (0 0 1)     (0 1 0)                       2:6      116.5  +1.45 -1.38
BaF2       (0 0 1)     (0 1 0)                       2:6      114.1  +0.40 -2.40
Pt         (1 1 1)     (0 1 0)                      2:17      113.6  +0.03 -2.42
substrates that match: 4 of 29
```

```
S21: P1, a b c 4.897 9.982 12.056, angles 78.6 83.7 83.1, from DFT
substrate  face        film plane  cells, film:substrate  area (Å²)  film's strains (%)
Pt         (1 1 1)     (0 1 1)                      1:10       66.8  -0.95 -1.93
LiF        (0 0 1)     (1 0 0)                      1:15      118.6  +1.63 -1.05
KCl        (0 0 1)     (0 1 0)                       2:6      116.5  +1.32 -2.09
substrates that match: 3 of 29
```

```
S22: P1, a b c 4.973 10.077 12.184, angles 68.9 86.2 82.9, from DFT
substrate  face        film plane  cells, film:substrate  area (Å²)  film's strains (%)
CaF2       (1 1 1)     (0 0 1)                       2:8      101.5  +2.20 -0.16
Cu         (1 1 1)     (0 1 2)                      1:18       98.8  +2.45 +0.13
Si         (1 1 1)     (0 0 1)                       2:8      102.3  +2.61 +0.24
GaP        (1 1 1)     (0 0 1)                       2:8      102.5  +2.70 +0.33
Au         (1 1 1)     (0 2 1)                      1:16      116.6  +2.41 +0.56
substrates that match: 5 of 29
```

Those substrates' conventional cells, in Å, as relaxed in r²SCAN+rVV10:
```
Cu       Fm-3m     3.561 3.561 3.561
Au       Fm-3m     4.103 4.103 4.103
MgO      Fm-3m     4.187 4.187 4.187
KCl      Fm-3m     6.230 6.230 6.230
Pt       Fm-3m     3.929 3.929 3.929
LiF      Fm-3m     3.977 3.977 3.977
Ge       Fd-3m     5.654 5.654 5.654
GaAs     F-43m     5.649 5.649 5.649
BaF2     Fm-3m     6.166 6.166 6.166
CaF2     Fm-3m     5.413 5.413 5.413
Si       Fd-3m     5.434 5.434 5.434
GaP      F-43m     5.439 5.439 5.439
```
